# Bound pairs of defects: DyZnBi2Cl11, polymorph F3

The nominal charges in DyZnBi2Cl11 are Dy +3, Zn +2, Bi +3 and Cl -1.

Defects of opposite charge attract, and two antisites that undo each other can sit side by side. So the cheapest neutral exchanges or pairs of vacancies were put in one cell and relaxed, the first on its chosen site and the second on the nearest site of its kind. A vacancy near its own interstitial wasn't tried. Such a pair may heal, but where it doesn't it can be much cheaper than the two apart. Such a cell is neutral, but its dipole still meets its images. That is taken away as for two point charges, of the size that the two have when apart, in the static permittivity, and half of it joins the error bar, taken at their nominal charges if those are larger.

The supercell of 90 atoms, the settings of VASP's r²SCAN+rVV10, the formation energy and the crystal's chemical potentials are those of the native point defects. There the perfect cell's energy was −1465.5272 eV, and HSE06's band edges gave E_v = −0.104 eV and a gap of 4.37 eV.

## The Bi-on-Dy antisite with the Dy-on-Bi antisite

The two sites are 3.94 Å apart in the perfect crystal. VASP printed this energy after each step of the relaxation, in eV, and then these last iterations.

```
   1 F= -.14652036E+04 E0= -.14652036E+04  d E =-.399068E-29
   1 F= -.14654590E+04 E0= -.14654590E+04  d E =-.146546E+04
   2 F= -.14655059E+04 E0= -.14655059E+04  d E =-.146551E+04
   3 F= -.14655304E+04 E0= -.14655304E+04  d E =-.146553E+04
   4 F= -.14655389E+04 E0= -.14655389E+04  d E =-.146554E+04
   5 F= -.14655430E+04 E0= -.14655430E+04  d E =-.146554E+04
   6 F= -.14655448E+04 E0= -.14655448E+04  d E =-.146554E+04
   7 F= -.14655456E+04 E0= -.14655456E+04  d E =-.146555E+04
   1 F= -.14655460E+04 E0= -.14655460E+04  d E =-.492779E-22

       N       E                     dE             d eps       ncg     rms          rms(c)
...
DAV:   2    -0.146556625862E+04    0.49008E-01   -0.19505E-01   704   0.989E-01    0.101E+00
DAV:   3    -0.146554562491E+04    0.20634E-01   -0.88458E-02   744   0.585E-01    0.373E-01
DAV:   4    -0.146554611242E+04   -0.48751E-03   -0.30606E-02   952   0.480E-01    0.358E-01
DAV:   5    -0.146554624591E+04   -0.13349E-03   -0.35442E-03   840   0.159E-01    0.238E-01
DAV:   6    -0.146554604912E+04    0.19679E-03   -0.29939E-04   400   0.867E-02    0.146E-01
DAV:   7    -0.146554596054E+04    0.88575E-04   -0.11584E-03   616   0.802E-02
   1 F= -.14655460E+04 E0= -.14655460E+04  d E =-.492779E-22

  free  energy   TOTEN  =     -1465.54596054 eV
  energy  without entropy=    -1465.54596054  energy(sigma->0) =    -1465.54596054
```

With the other k-point the same atoms gave this.

```
   1 F= -.14655280E+04 E0= -.14655280E+04  d E =-.316575E-29
```

Among the native defects, the two relaxed states gave these values.

| State | E_defect − E_perfect (eV) | Far atoms' constant (V) | E_corr (eV) | E_f against the pure elements, at E_F = 0 (eV) |
|---|---|---|---|---|
| Bi-on-Dy antisite at 0 | −20.645 | 0.000 | 0.000 | 5.84 |
| Dy-on-Bi antisite at 0 | 20.628 | 0.000 | 0.000 | −5.86 |

The pair's cell lies −1465.5460 − (−1465.5272) = −0.019 eV from the perfect one, and its largest force ended at 0.040 eV/Å. The relaxation and the second sampling of k took 23 min of wall time on 16 CPU cores. Far apart the two are cheapest at charges 0 and 0, where they cost (−20.645) + (0.000) + (20.628) + (0.000) = −0.017 eV, counting each one's difference and its correction. Their binding energy is −0.017 − (−0.019) = 0.00 ± 0.01 eV, where a positive value means that they attract. The error bar covers the k-points, the corrections and the three relaxations, and leaves out strain between images and the functional. An exchange adds and removes nothing, so the pair costs −0.02 eV under any conditions.

## The Bi-on-Zn antisite with the Zn-on-Bi antisite

The two sites are 3.72 Å apart in the perfect crystal. VASP printed this energy after each step of the relaxation, in eV, and then these last iterations.

```
   1 F= -.14586810E+04 E0= -.14586810E+04  d E =-.999979E-20
   1 F= -.14619978E+04 E0= -.14619978E+04  d E =-.146200E+04
   2 F= -.14632244E+04 E0= -.14632244E+04  d E =-.146322E+04
   3 F= -.14637455E+04 E0= -.14637455E+04  d E =-.146375E+04
   4 F= -.14639708E+04 E0= -.14639708E+04  d E =-.146397E+04
   5 F= -.14641010E+04 E0= -.14641010E+04  d E =-.146410E+04
   6 F= -.14642567E+04 E0= -.14642567E+04  d E =-.146426E+04
   7 F= -.14643687E+04 E0= -.14643687E+04  d E =-.146437E+04
   8 F= -.14644720E+04 E0= -.14644720E+04  d E =-.146447E+04
   9 F= -.14645294E+04 E0= -.14645294E+04  d E =-.146453E+04
  10 F= -.14645664E+04 E0= -.14645664E+04  d E =-.146457E+04
  11 F= -.14645936E+04 E0= -.14645936E+04  d E =-.146459E+04
  12 F= -.14646116E+04 E0= -.14646116E+04  d E =-.146461E+04
  13 F= -.14646265E+04 E0= -.14646265E+04  d E =-.146463E+04
  14 F= -.14646351E+04 E0= -.14646351E+04  d E =-.146464E+04
  15 F= -.14646422E+04 E0= -.14646422E+04  d E =-.146464E+04
  16 F= -.14646503E+04 E0= -.14646503E+04  d E =-.146465E+04
  17 F= -.14646562E+04 E0= -.14646562E+04  d E =-.146466E+04
  18 F= -.14646608E+04 E0= -.14646608E+04  d E =-.146466E+04
  19 F= -.14646644E+04 E0= -.14646644E+04  d E =-.146466E+04
  20 F= -.14646672E+04 E0= -.14646672E+04  d E =-.146467E+04
  21 F= -.14646689E+04 E0= -.14646689E+04  d E =-.146467E+04
  22 F= -.14646735E+04 E0= -.14646735E+04  d E =-.146467E+04
  23 F= -.14646764E+04 E0= -.14646764E+04  d E =-.146468E+04
   1 F= -.14646773E+04 E0= -.14646773E+04  d E =-.353339E-11

       N       E                     dE             d eps       ncg     rms          rms(c)
...
DAV:   3    -0.146466994139E+04    0.11059E+00   -0.47014E-01   752   0.136E+00    0.878E-01
DAV:   4    -0.146467810308E+04   -0.81617E-02   -0.16985E-01   960   0.101E+00    0.973E-01
DAV:   5    -0.146467895353E+04   -0.85046E-03   -0.13142E-02   896   0.326E-01    0.655E-01
DAV:   6    -0.146467782265E+04    0.11309E-02   -0.23055E-03   856   0.156E-01    0.430E-01
DAV:   7    -0.146467744563E+04    0.37702E-03   -0.44784E-03   848   0.156E-01    0.172E-01
DAV:   8    -0.146467731437E+04    0.13126E-03   -0.51769E-04   448   0.915E-02
   1 F= -.14646773E+04 E0= -.14646773E+04  d E =-.353339E-11

  free  energy   TOTEN  =     -1464.67731437 eV
  energy  without entropy=    -1464.67731437  energy(sigma->0) =    -1464.67731437
```

With the other k-point the same atoms gave this.

```
   1 F= -.14646596E+04 E0= -.14646596E+04  d E =-.670258E-13
```

Among the native defects, the two relaxed states gave these values.

| State | E_defect − E_perfect (eV) | Far atoms' constant (V) | E_corr (eV) | E_f against the pure elements, at E_F = 0 (eV) |
|---|---|---|---|---|
| Bi-on-Zn antisite at +1 | −51.144 | −0.074 | 0.184 | −1.41 |
| Zn-on-Bi antisite at −1 | 51.702 | 0.082 | 0.193 | 2.34 |

The pair's cell lies −1464.6773 − (−1465.5272) = 0.850 eV from the perfect one, and its largest force ended at 0.025 eV/Å. The relaxation and the second sampling of k took 36 min of wall time on 16 CPU cores. Far apart the two are cheapest at charges +1 and −1, where they cost (−51.144) + (0.184) + (51.702) + (0.193) = 0.935 eV, counting each one's difference and its correction. Two such point charges attract by 0.411 eV among their images and by 0.413 eV alone, so −0.002 eV is added to the pair's cell. Their binding energy is 0.935 − (0.848) = 0.09 ± 0.14 eV, where a positive value means that they attract. The error bar covers the k-points, the corrections and the three relaxations, and leaves out strain between images and the functional. An exchange adds and removes nothing, so the pair costs 0.85 eV under any conditions.

## The Dy-on-Zn antisite with the Zn-on-Dy antisite

The two sites are 6.78 Å apart in the perfect crystal. VASP printed this energy after each step of the relaxation, in eV, and then these last iterations.

```
   1 F= -.14605882E+04 E0= -.14605882E+04  d E =-.554267E-27
   1 F= -.14629032E+04 E0= -.14629032E+04  d E =-.146290E+04
   2 F= -.14635088E+04 E0= -.14635088E+04  d E =-.146351E+04
   3 F= -.14636662E+04 E0= -.14636662E+04  d E =-.146367E+04
   4 F= -.14637882E+04 E0= -.14637882E+04  d E =-.146379E+04
   5 F= -.14639529E+04 E0= -.14639529E+04  d E =-.146395E+04
   6 F= -.14640516E+04 E0= -.14640516E+04  d E =-.146405E+04
   7 F= -.14641321E+04 E0= -.14641321E+04  d E =-.146413E+04
   8 F= -.14641485E+04 E0= -.14641485E+04  d E =-.146415E+04
   9 F= -.14642196E+04 E0= -.14642196E+04  d E =-.146422E+04
  10 F= -.14642502E+04 E0= -.14642502E+04  d E =-.146425E+04
  11 F= -.14642749E+04 E0= -.14642749E+04  d E =-.146427E+04
  12 F= -.14643078E+04 E0= -.14643078E+04  d E =-.146431E+04
  13 F= -.14643400E+04 E0= -.14643400E+04  d E =-.146434E+04
  14 F= -.14643756E+04 E0= -.14643756E+04  d E =-.146438E+04
  15 F= -.14643537E+04 E0= -.14643537E+04  d E =-.146435E+04
  16 F= -.14644048E+04 E0= -.14644048E+04  d E =-.146440E+04
  17 F= -.14644336E+04 E0= -.14644336E+04  d E =-.146443E+04
  18 F= -.14644454E+04 E0= -.14644454E+04  d E =-.146445E+04
  19 F= -.14644545E+04 E0= -.14644545E+04  d E =-.146445E+04
  20 F= -.14644637E+04 E0= -.14644637E+04  d E =-.146446E+04
  21 F= -.14644702E+04 E0= -.14644702E+04  d E =-.146447E+04
  22 F= -.14644753E+04 E0= -.14644753E+04  d E =-.146448E+04
  23 F= -.14644793E+04 E0= -.14644793E+04  d E =-.146448E+04
  24 F= -.14644832E+04 E0= -.14644832E+04  d E =-.146448E+04
  25 F= -.14644854E+04 E0= -.14644854E+04  d E =-.146449E+04
  26 F= -.14644881E+04 E0= -.14644881E+04  d E =-.146449E+04
   1 F= -.14644896E+04 E0= -.14644896E+04  d E =-.103246E-20
   1 F= -.14644374E+04 E0= -.14644374E+04  d E =-.176407E-18
   1 F= -.14644895E+04 E0= -.14644895E+04  d E =-.138081E-18

       N       E                     dE             d eps       ncg     rms          rms(c)
...
DAV:   7    -0.146448401882E+04    0.78300E-01   -0.38453E-01   904   0.163E+00    0.140E+00
DAV:   8    -0.146449348859E+04   -0.94698E-02   -0.15600E-01   720   0.951E-01    0.104E+00
DAV:   9    -0.146448924387E+04    0.42447E-02   -0.28726E-02   896   0.406E-01    0.458E-01
DAV:  10    -0.146448890302E+04    0.34085E-03   -0.70689E-03  1016   0.280E-01    0.275E-01
DAV:  11    -0.146448951914E+04   -0.61612E-03   -0.65078E-03   872   0.176E-01    0.133E-01
DAV:  12    -0.146448949582E+04    0.23315E-04   -0.84794E-04   568   0.828E-02
   1 F= -.14644895E+04 E0= -.14644895E+04  d E =-.138081E-18

  free  energy   TOTEN  =     -1464.48949582 eV
  energy  without entropy=    -1464.48949582  energy(sigma->0) =    -1464.48949582
```

With the other k-point the same atoms gave this.

```
   1 F= -.14644686E+04 E0= -.14644686E+04  d E =-.142010E-31
```

Among the native defects, the two relaxed states gave these values.

| State | E_defect − E_perfect (eV) | Far atoms' constant (V) | E_corr (eV) | E_f against the pure elements, at E_F = 0 (eV) |
|---|---|---|---|---|
| Dy-on-Zn antisite at +1 | −30.266 | −0.015 | 0.126 | −7.07 |
| Zn-on-Dy antisite at −1 | 31.200 | 0.024 | 0.134 | 8.27 |

The pair's cell lies −1464.4895 − (−1465.5272) = 1.038 eV from the perfect one, and its largest force ended at 0.082 eV/Å. The relaxation and the second sampling of k took 47 min of wall time on 16 CPU cores. Far apart the two are cheapest at charges +1 and −1, where they cost (−30.266) + (0.126) + (31.200) + (0.134) = 1.193 eV, counting each one's difference and its correction. Two such point charges attract by 0.306 eV among their images and by 0.258 eV alone, so +0.048 eV is added to the pair's cell. Their binding energy is 1.193 − (1.086) = 0.11 ± 0.16 eV, where a positive value means that they attract. The error bar covers the k-points, the corrections and the three relaxations, and leaves out strain between images and the functional. An exchange adds and removes nothing, so the pair costs 1.09 eV under any conditions.

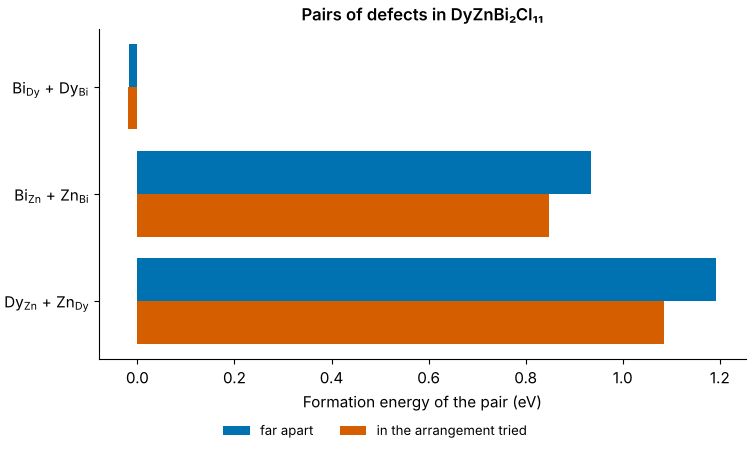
Each neutral pair's formation energy with its two defects far apart, and with the second on the nearest site of its kind to the first one's chosen site, which needn't be the closest pair in the crystal. The difference is their binding energy. A subscript is the site.

One arrangement of each pair was tried: the first defect on its chosen site, and the second on the nearest to that, which needn't be its own best. Another may bind more strongly.
